# The vibrations of ZnSb12O19

The nominal charges in ZnSb12O19 are Zn +2, Sb +3 and O -2. These are the harmonic vibrations of its low states, in a learned interatomic potential.

## S1, at 0.0 meV/atom

Harmonic phonons, in a supercell of 64 atoms: the mean frequency is 9.45 THz and the highest 24.20 THz.
This small supercell only interpolates most wave vectors, so imaginary modes in it are weak evidence of instability. They came out at q = (0.5, 0.5, 0), 1.40i THz (its cell is too large to follow); q = (0.5, 0, 0.5), 1.37i THz (its cell is too large to follow); q = (0.5, 0.5, 0.5), 1.22i THz (its cell is too large to follow); q = (0.5, 0, 0), 1.07i THz (its cell is too large to follow).
On the mesh, 1.6% of the modes came out below 0.3i THz. Imaginary modes count as real in what follows.
The zero-point energy is 58.8 meV/atom. The vibrational free energy is 17.6 meV/atom at 300 K and -230.6 at 900 K, with entropies of 3.09 and 6.07 k per atom.

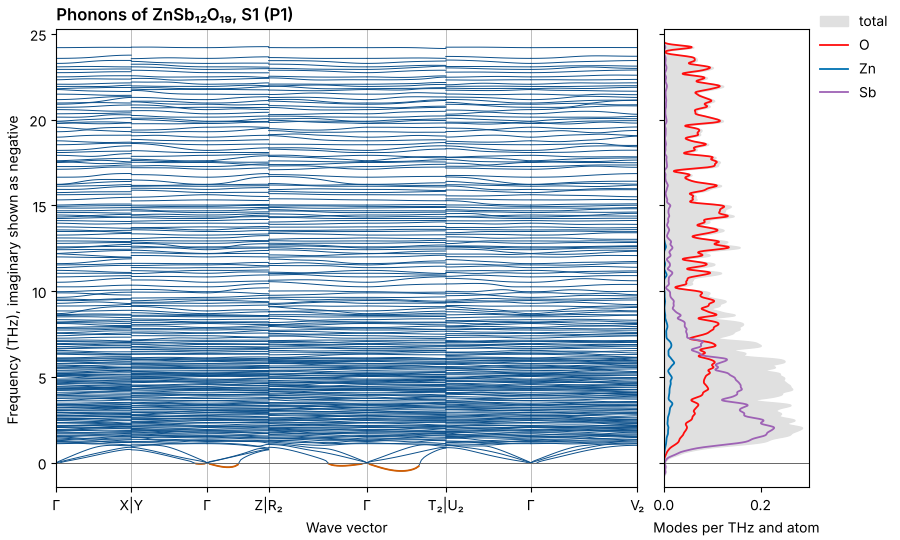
The phonon dispersion of S1, the lowest state, and its density of states by element, from finite displacements in a supercell of 512 atoms in the learned potential, with no splitting of longitudinal and transverse optical modes at Γ. A branch dips to 0.48i THz, but only where it is interpolated: at the wave vectors that the supercell holds, none is imaginary. The search's smaller supercell had given 1.40i THz at q = (0.5, 0.5, 0), which this one doesn't bear out. The top tenth of the frequency range, which ends near 24.3 THz, is 94% O by kinetic energy, and the lowest 15% of the modes are 80% Sb and 17% O.

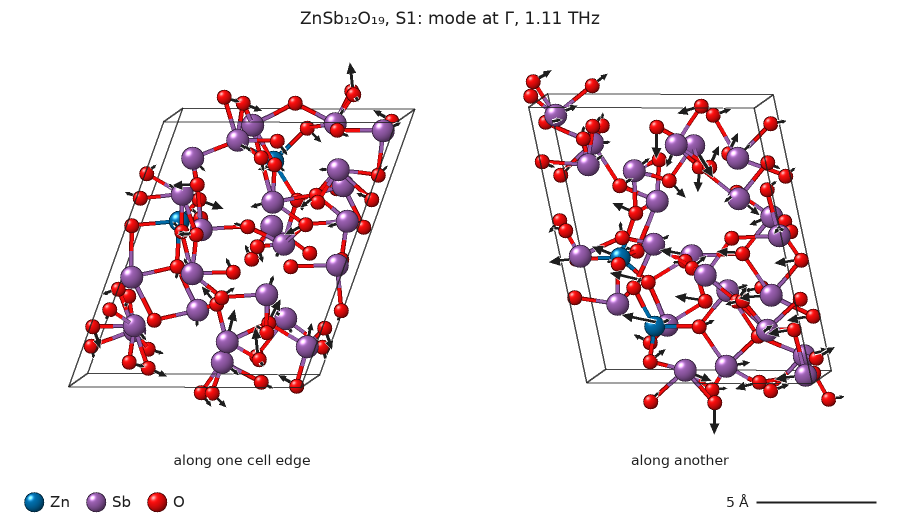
The lowest optical mode at Γ, in S1: 1.11 THz (37 cm⁻¹). By kinetic energy it is 80% Sb and 17% O. The arrows give the atoms' displacements, much enlarged and seen along two edges of the cell. Those under 15% of the largest are left out.

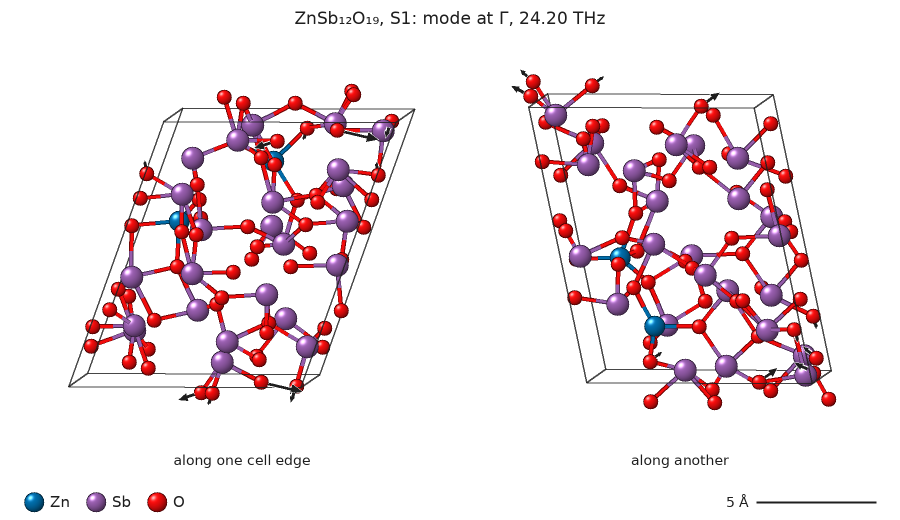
The highest mode at Γ, in S1: 24.20 THz (807 cm⁻¹). By kinetic energy it is 95% O. The arrows give the atoms' displacements, much enlarged and seen along two edges of the cell. Those under 15% of the largest are left out.

## S4, at +2.4 meV/atom

Harmonic phonons, in a supercell of 64 atoms: the mean frequency is 9.36 THz and the highest 24.96 THz.
This small supercell only interpolates most wave vectors, so imaginary modes in it are weak evidence of instability. They came out at q = (0.5, 0.5, 0), 1.39i THz (its cell is too large to follow); q = (0, 0.5, 0), 1.33i THz (its cell is too large to follow); q = (0.5, 0, 0.5), 1.24i THz (its cell is too large to follow); q = (0, 0, 0.5), 1.17i THz (its cell is too large to follow).
On the mesh, 1.6% of the modes came out below 0.3i THz. Imaginary modes count as real in what follows.
The zero-point energy is 58.3 meV/atom. The vibrational free energy is 16.5 meV/atom at 300 K and -233.8 at 900 K, with entropies of 3.12 and 6.11 k per atom.

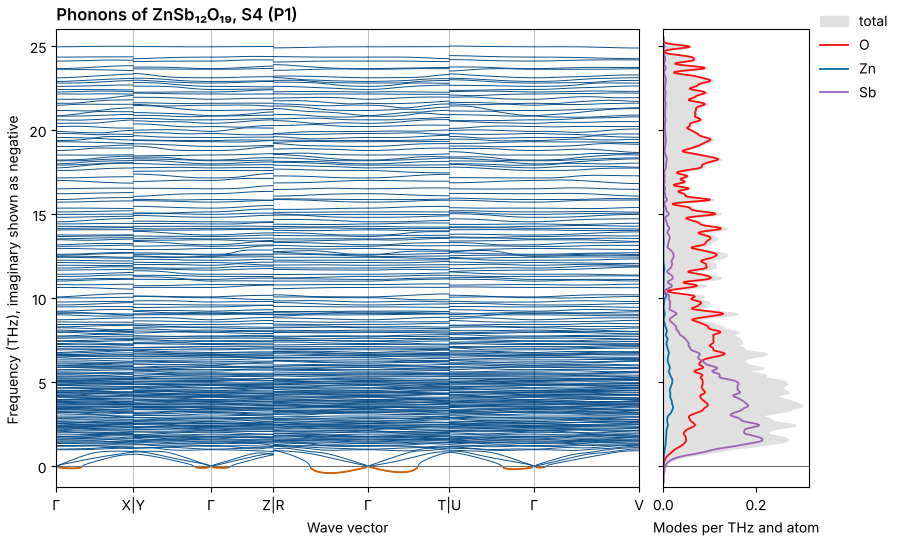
The phonon dispersion of S4, at +2.4 meV/atom, and its density of states by element, from finite displacements in a supercell of 512 atoms in the learned potential, with no splitting of longitudinal and transverse optical modes at Γ. A branch dips to 0.40i THz, but only where it is interpolated: at the wave vectors that the supercell holds, none is imaginary. The search's smaller supercell had given 1.39i THz at q = (0.5, 0.5, 0), which this one doesn't bear out. The top tenth of the frequency range, which ends near 25.0 THz, is 94% O by kinetic energy, and the lowest 15% of the modes are 77% Sb and 20% O.

## S144, at +11.1 meV/atom

Harmonic phonons, in a supercell of 128 atoms: the mean frequency is 9.41 THz and the highest 24.09 THz.
This small supercell only interpolates most wave vectors, so imaginary modes in it are weak evidence of instability. They came out at q = (0, 0.5, 0.5), 1.26i THz (its cell is too large to follow); q = (0, 0.5, 0), 1.25i THz (its cell is too large to follow); q = (0.5, 0, 0.5), 1.01i THz (its cell is too large to follow); q = (0.5, 0, 0), 0.97i THz (its cell is too large to follow).
On the mesh, 1.1% of the modes came out below 0.3i THz. Imaginary modes count as real in what follows.
The zero-point energy is 58.5 meV/atom. The vibrational free energy is 16.0 meV/atom at 300 K and -235.4 at 900 K, with entropies of 3.15 and 6.13 k per atom.

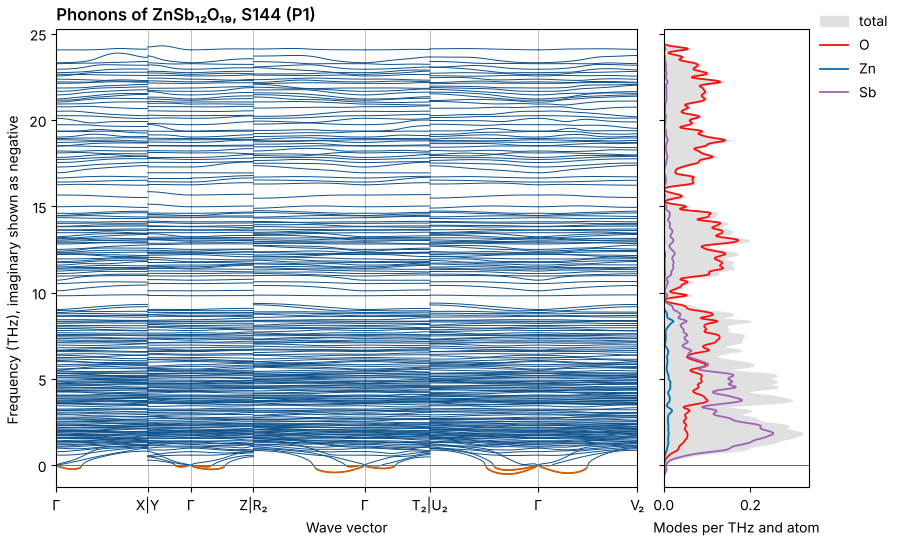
The phonon dispersion of S144, at +11.1 meV/atom, and its density of states by element, from finite displacements in a supercell of 1024 atoms in the learned potential, with no splitting of longitudinal and transverse optical modes at Γ. A branch dips to 0.52i THz, but only where it is interpolated: at the wave vectors that the supercell holds, none is imaginary. The search's smaller supercell had given 1.26i THz at q = (0, 0.5, 0.5), which this one doesn't bear out. The top tenth of the frequency range, which ends near 24.3 THz, is 94% O by kinetic energy, and the lowest 15% of the modes are 79% Sb and 18% O.
